# Polymorphs under pressure: Fe5Pd4O2F14, polymorph S1

DFT here is VASP in r²SCAN+rVV10.

The nominal charges in Fe5Pd4O2F14 are Fe +2, Pd +2, O -2 and F -1.

## The polymorphs of Fe5Pd4O2F14 under pressure

Pressure favours the denser polymorph, since its free energy rises at a rate equal to its volume. All are counted from S1, which has the lowest free energy at 300 K among those calculated in DFT, though it need not have the lowest static energy. To first order, one that lies ΔF above it and differs in volume by ΔV overtakes it at P = −ΔF/ΔV, where one GPa times one Å³ is 6.2415 meV. The static energy ΔE gives a second estimate, without vibrations or the orderings' entropy.

No new runs are needed for this. A static energy is that of the polymorph's lowest state, as it was relaxed for the ranking in r²SCAN+rVV10 without a U and with spins started parallel, with no spin–orbit coupling, and a volume is the mean over its states by their shares at 300 K. Some moments ended opposed in S326. The free energies are those of the polymorphs' ranking, which adds the learned potential's harmonic vibrations and the orderings' entropy to DFT's energies. A relaxation settles a volume only roughly, so a ΔV within a chosen 0.5%, here 0.068 Å³/atom, is taken to leave the crossing unresolved.

| polymorph | volume (Å³/atom) | ΔV (Å³/atom) | ΔF at 300 K (meV/atom) | static ΔE (meV/atom) | crossing at 300 K (GPa) | static crossing (GPa) |
| --- | --- | --- | --- | --- | --- | --- |
| S1 | 13.608 | 0.000 | 0.00 | 0.00 | — | — |
| S2 | 13.622 | +0.014 | +0.38 | +0.71 | unresolved | unresolved |
| S5 | 13.477 | -0.131 | +0.73 | +0.21 | 0.89 | 0.26 |
| S6 | 13.517 | -0.091 | +1.72 | +1.39 | 3.03 | 2.45 |
| S3 | 13.931 | +0.323 | +3.62 | +4.29 | none | none |
| S7 | 13.724 | +0.116 | +4.17 | +4.38 | none | none |
| S10 | 13.805 | +0.197 | +6.50 | +7.40 | none | none |
| S8 | 14.013 | +0.405 | +6.56 | +7.25 | none | none |
| S4 | 14.241 | +0.633 | +6.76 | +7.71 | none | none |
| S326 | 12.896 | -0.712 | +27.73 | +25.58 | 6.24 | 5.76 |

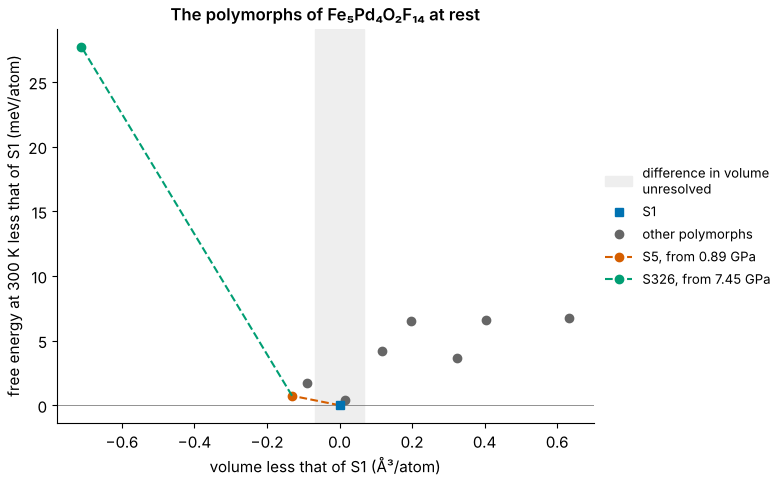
Each polymorph's free energy at 300 K against its static volume, both counted from those of S1. Pressure favours the points to the left. A dashed line leads to each polymorph that takes over, and its steepness is proportional to the pressure at which it does.

First order neglects that two polymorphs may compress differently, so it holds only at a pressure that is small beside the bulk modulus. At 300 K, S5 takes over from S1 at 0.73/(0.131 × 6.2415) = 0.89 GPa. Moving their difference in volume by 0.068 either way makes that 0.59 to 1.86 GPa, and each meV per atom of error in their free energies moves it by 1.22 GPa. At 300 K, S326 takes over from S5 at 27.00/(0.581 × 6.2415) = 7.45 GPa. Moving their difference in volume by 0.068 either way makes that 6.67 to 8.43 GPa, and each meV per atom of error in their free energies moves it by 0.28 GPa. Allowing for a volume that is up to 0.068 Å³/atom smaller than calculated, S6 might overtake S5 below 7.45 GPa.

### How far to trust it

The thermal terms are the learned potential's and harmonic, which is poor for a polymorph with soft modes, and nothing here measures their error. The volumes are static ones at rest, so thermal expansion is left out. Only polymorphs that were calculated in DFT are compared, so a denser one that is high at rest would be missed, and so would decomposition into other compounds. The first-order comparison has no U, whose effect on that order wasn't calculated.

## Warnings and later runs

These are from the report's output for this calculation, and apply here too.

warning: There is no bulk modulus for S1, so how far first order holds is unknown.
